# Polymorphs under pressure: Cs8Sr2Mn2HgPb3Br24, polymorph F2

DFT here is VASP in r²SCAN+rVV10.

The nominal charges in Cs8Sr2Mn2HgPb3Br24 are Cs +1, Sr +2, Mn +2, Hg +2, Pb +2 and Br -1.

## The polymorphs of Cs8Sr2Mn2HgPb3Br24 under pressure

Pressure favours the denser polymorph, since its free energy rises at a rate equal to its volume. All are counted from F2, which has the lowest free energy at 300 K among those calculated in DFT, though it need not have the lowest static energy. To first order, one that lies ΔF above it and differs in volume by ΔV overtakes it at P = −ΔF/ΔV, where one GPa times one Å³ is 6.2415 meV. The static energy ΔE gives a second estimate, without vibrations or the orderings' entropy.

No new runs are needed for this. A static energy is that of the polymorph's lowest state, as it was relaxed for the ranking in r²SCAN+rVV10 without a U and with spins started parallel, with no spin–orbit coupling, and a volume is the mean over its states by their shares at 300 K. The free energies are those of the polymorphs' ranking, which adds the learned potential's harmonic vibrations and the orderings' entropy to DFT's energies. A relaxation settles a volume only roughly, so a ΔV within a chosen 0.5%, here 0.183 Å³/atom, is taken to leave the crossing unresolved.

| polymorph | volume (Å³/atom) | ΔV (Å³/atom) | ΔF at 300 K (meV/atom) | static ΔE (meV/atom) | crossing at 300 K (GPa) | static crossing (GPa) |
| --- | --- | --- | --- | --- | --- | --- |
| F2 | 36.629 | 0.000 | 0.00 | 0.00 | — | — |
| F3 | 35.454 | -1.175 | +3.78 | -2.45 | 0.52 | already lower |
| S242 | 36.481 | -0.148 | +4.79 | +5.28 | unresolved | unresolved |
| S594 | 37.085 | +0.456 | +8.82 | +14.04 | none | none |
| S839 | 37.344 | +0.715 | +9.15 | +18.15 | none | none |
| S446 | 36.754 | +0.125 | +9.53 | +10.28 | unresolved | unresolved |
| S369 | 37.209 | +0.580 | +9.56 | +9.75 | none | none |
| S754 | 37.230 | +0.601 | +11.58 | +18.17 | none | none |
| S381 | 37.285 | +0.656 | +13.19 | +9.51 | none | none |
| S228 | 36.117 | -0.512 | +16.89 | +8.61 | above 4.7 | 2.69 |
| S295 | 36.275 | -0.354 | +17.73 | +9.43 | above 4.7 | 4.27 |
| S513 | 36.024 | -0.605 | +23.12 | +13.39 | above 4.7 | 3.55 |

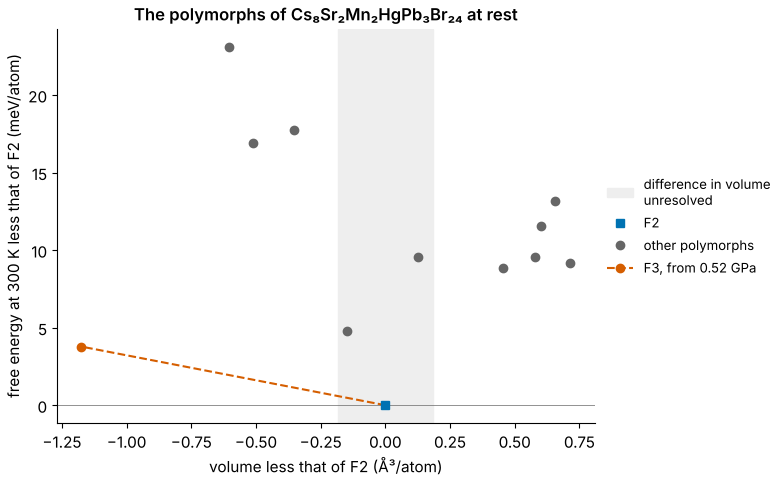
Each polymorph's free energy at 300 K against its static volume, both counted from those of F2. Pressure favours the points to the left. A dashed line leads to each polymorph that takes over, and its steepness is proportional to the pressure at which it does.

First order neglects that two polymorphs may compress differently, so it holds only at a pressure that is small beside the bulk modulus. That of F2's main ordering is 23.7 GPa, and the order is followed to a fifth of it, 4.7 GPa. At 300 K, F3 takes over from F2 at 3.78/(1.175 × 6.2415) = 0.52 GPa. Moving their difference in volume by 0.183 either way makes that 0.45 to 0.61 GPa, and each meV per atom of error in their free energies moves it by 0.14 GPa.

### How far to trust it

The thermal terms are the learned potential's and harmonic, which is poor for a polymorph with soft modes, and nothing here measures their error. The volumes are static ones at rest, so thermal expansion is left out. Only polymorphs that were calculated in DFT are compared, so a denser one that is high at rest would be missed, and so would decomposition into other compounds. The first-order comparison has no U, whose effect on that order wasn't calculated.
